# Charges and bonding: Nb5Ag3Cl28, polymorph S2

The nominal charges in Nb5Ag3Cl28 are Nb +5, Ag +1 and Cl -1.

It is one ordered structure, in space group P1.

Bader's analysis divides space at the surfaces across which the electron density has no gradient, so that each nucleus has a basin. The basins were found in the density of all electrons, rebuilt from the projector-augmented waves, with the weights of Yu and Trinkle in critic2. The smooth valence density was then added up in them, since a grid can't resolve the cusps at the nuclei.

The cell has 36 atoms, and these vectors in Å, which fix the axes x, y and z and all fractional coordinates: a₁ = (6.3159, -0.0151, 0.0022); a₂ = (-3.0131, 10.8041, 0.0533); a₃ = (-0.0234, -0.0158, 13.4723). The density is that of r²SCAN+rVV10 in VASP at 600 eV, on a 3×2×2 mesh of k-points, and is tabulated on a grid of 96×162×200 points.

```
       N       E                     dE             d eps       ncg     rms          rms(c)
DAV:   1    -0.397507203469E+03   -0.39751E+03   -0.11517E+01  4200   0.176E+01    0.378E+01
DAV:   2    -0.397322163308E+03    0.18504E+00   -0.10167E+00  4608   0.673E+00    0.206E+01
DAV:   3    -0.397372404890E+03   -0.50242E-01   -0.43857E-01  4728   0.446E+00    0.800E+00
DAV:   4    -0.397272101131E+03    0.10030E+00   -0.13357E-01  4416   0.249E+00    0.362E+00
DAV:   5    -0.397275597923E+03   -0.34968E-02   -0.33261E-02  4376   0.890E-01    0.203E+00
DAV:   6    -0.397276118053E+03   -0.52013E-03   -0.52479E-03  4704   0.351E-01    0.141E+00
DAV:   7    -0.397276423983E+03   -0.30593E-03   -0.15134E-03  4576   0.217E-01    0.125E+00
DAV:   8    -0.397276200577E+03    0.22341E-03   -0.68070E-04  4616   0.136E-01    0.236E-01
DAV:   9    -0.397276185361E+03    0.15216E-04   -0.13246E-04  3552   0.349E-02    0.166E-01
DAV:  10    -0.397276163838E+03    0.21523E-04   -0.44690E-05  3088   0.227E-02    0.778E-02
DAV:  11    -0.397276162254E+03    0.15835E-05   -0.54594E-05  3168   0.217E-02
   1 F= -.39727616E+03 E0= -.39727616E+03  d E =-.519208E-49
```

This is critic2's table, with the atoms in order of atomic number. Volumes are in bohr³, each of 0.14818 Å³. The last column has the valence electrons in each basin, and the columns cp, ncp and mult, which label the sites, aren't used. Nor are Pop and Lap, the sums of the whole density and its Laplacian, which the cusps spoil.

```
* Integrated atomic properties
# Integrable properties 1 to 4
# Id   cp   ncp   Name  Z   mult     Volume            Pop             Lap          electrons
  1    1    1      Cl   17  --   1.72030545E+02  1.74127319E+01 -1.30813905E+00  7.57824453E+00
  2    2    2      Cl   17  --   2.05819746E+02  1.70841650E+01  3.18471566E-01  7.42548820E+00
  3    3    3      Cl   17  --   2.06275849E+02  1.74398327E+01 -6.47452522E-01  7.46298000E+00
  4    4    4      Cl   17  --   1.94242475E+02  1.80955972E+01  2.71991233E-01  7.53316535E+00
  5    5    5      Cl   17  --   2.07474665E+02  1.69074572E+01 -5.47228714E-02  7.45782436E+00
  6    6    6      Cl   17  --   1.77875456E+02  1.80140555E+01  2.85830740E-01  7.57108919E+00
  7    7    7      Cl   17  --   2.03496394E+02  1.73659085E+01 -2.13696009E-01  7.41814917E+00
  8    8    8      Cl   17  --   2.06834985E+02  1.81589384E+01  7.50046601E-02  7.46969702E+00
  9    9    9      Cl   17  --   1.83370572E+02  1.78896420E+01 -5.83367014E-02  7.55883550E+00
  10   10   10     Cl   17  --   1.76158248E+02  1.72509806E+01 -2.13135384E+00  7.52818311E+00
  11   11   11     Cl   17  --   1.76211345E+02  1.81851916E+01  9.39100813E-02  7.57412117E+00
  12   12   12     Cl   17  --   2.05421307E+02  1.73407670E+01  4.07672156E-01  7.46955372E+00
  13   13   13     Cl   17  --   1.96859124E+02  1.70527281E+01  4.74291440E-01  7.45292868E+00
  14   14   14     Cl   17  --   2.05828949E+02  1.69906947E+01 -1.57666021E+00  7.42568150E+00
  15   15   15     Cl   17  --   1.76838138E+02  1.69954368E+01 -1.31653624E-01  7.51900251E+00
  16   16   16     Cl   17  --   1.72991790E+02  1.71677093E+01 -6.96128023E-03  7.57989759E+00
  17   17   17     Cl   17  --   1.93994632E+02  1.71509367E+01 -3.86273280E-01  7.49528048E+00
  18   18   18     Cl   17  --   2.06169161E+02  1.72595115E+01  1.04204930E+00  7.45764901E+00
  19   19   19     Cl   17  --   2.08366891E+02  1.82388144E+01 -5.77118809E-01  7.46262750E+00
  20   20   20     Cl   17  --   1.78363033E+02  1.73773260E+01  1.77557094E-01  7.50752127E+00
  21   21   21     Cl   17  --   1.97663353E+02  1.73000253E+01 -7.26964895E-02  7.49856527E+00
  22   22   22     Cl   17  --   2.05305363E+02  1.70369120E+01  6.36655037E-01  7.46248478E+00
  23   23   23     Cl   17  --   2.04825886E+02  1.70585171E+01  5.03826634E-02  7.47328053E+00
  24   24   24     Cl   17  --   1.83949239E+02  1.72778489E+01 -3.85212732E-02  7.59670978E+00
  25   25   25     Cl   17  --   1.80050978E+02  1.82911492E+01 -2.17338865E-01  7.53914493E+00
  26   26   26     Cl   17  --   2.02742949E+02  1.80420044E+01 -1.86639993E-01  7.46771957E+00
  27   27   27     Cl   17  --   2.09393212E+02  1.80869582E+01  3.03173670E-01  7.45804867E+00
  28   28   28     Cl   17  --   1.88138981E+02  1.82383890E+01 -3.42225468E-01  7.57560227E+00
  29   29   29     Nb   41  --   7.44026467E+01  3.74059999E+01  3.31067777E-01  1.05878758E+01
  30   30   30     Nb   41  --   7.56393021E+01  3.81518611E+01 -9.03795232E-02  1.06039666E+01
  31   31   31     Nb   41  --   7.51009447E+01  3.88501827E+01 -1.17485127E-01  1.05962894E+01
  32   32   32     Nb   41  --   7.44061138E+01  3.79870869E+01 -4.59888440E-02  1.05875584E+01
  33   33   33     Nb   41  --   7.45583701E+01  3.69461469E+01  1.38485677E-01  1.05828038E+01
  34   34   34     Ag   47  --   1.36976104E+02  4.46276526E+01  1.85445043E-01  1.83469876E+01
  35   35   35     Ag   47  --   1.31199081E+02  4.57626414E+01  3.78051466E-01  1.83410400E+01
  36   36   36     Ag   47  --   1.30845484E+02  4.47500643E+01  3.03360417E+00  1.83340016E+01
------------------------------------------------------------------------------------------------
  Sum                            6.19982131E+03  8.15191865E+02 -2.97837310E-11  3.17999999E+02
```

critic2 took 13.3 s, reading the grids included, with 16 threads (AMD EPYC).

The basins hold 318.000 of the cell's 318 valence electrons, and fill 918.72 of its 918.72 Å³. An atom's charge is the valence count that the calculation gives it, less the electrons N in its basin. Its radius is that of a sphere of the basin's volume.

| Site | Atoms | Fractional position | Valence | N | Charge (e) | Volume (Å³) | Radius (Å) |
| --- | --- | --- | --- | --- | --- | --- | --- |
| Nb1 | 1 | 0.706 0.438 0.757 | 13 | 10.588 | +2.412 | 11.03 | 1.38 |
| Nb2 | 1 | 0.124 0.278 0.352 | 13 | 10.604 | +2.396 | 11.21 | 1.39 |
| Nb3 | 1 | 0.271 0.588 0.191 | 13 | 10.596 | +2.404 | 11.13 | 1.39 |
| Nb4 | 1 | 0.977 0.994 0.002 | 13 | 10.588 | +2.412 | 11.03 | 1.38 |
| Nb5 | 1 | 0.424 0.866 0.537 | 13 | 10.583 | +2.417 | 11.05 | 1.38 |
| Ag1 | 1 | 0.178 0.373 0.943 | 19 | 18.347 | +0.653 | 20.30 | 1.69 |
| Ag2 | 1 | 0.907 0.829 0.760 | 19 | 18.341 | +0.659 | 19.44 | 1.67 |
| Ag3 | 1 | 0.501 0.045 0.772 | 19 | 18.334 | +0.666 | 19.39 | 1.67 |
| Cl1 | 1 | 0.508 0.803 0.707 | 7 | 7.578 | -0.578 | 25.49 | 1.83 |
| Cl2 | 1 | 0.874 0.095 0.323 | 7 | 7.426 | -0.426 | 30.50 | 1.94 |
| Cl3 | 1 | 0.312 0.937 0.392 | 7 | 7.463 | -0.463 | 30.57 | 1.94 |
| Cl4 | 1 | 0.674 0.061 0.576 | 7 | 7.533 | -0.533 | 28.78 | 1.90 |
| Cl5 | 1 | 0.722 0.078 0.073 | 7 | 7.458 | -0.458 | 30.74 | 1.94 |
| Cl6 | 1 | 0.247 0.913 0.909 | 7 | 7.571 | -0.571 | 26.36 | 1.85 |
| Cl7 | 1 | 0.271 0.241 0.498 | 7 | 7.418 | -0.418 | 30.15 | 1.93 |
| Cl8 | 1 | 0.875 0.369 0.425 | 7 | 7.470 | -0.470 | 30.65 | 1.94 |
| Cl9 | 1 | 0.778 0.359 0.921 | 7 | 7.559 | -0.559 | 27.17 | 1.87 |
| Cl10 | 1 | 0.410 0.254 0.747 | 7 | 7.528 | -0.528 | 26.10 | 1.84 |
| Cl11 | 1 | 0.155 0.955 0.625 | 7 | 7.574 | -0.574 | 26.11 | 1.84 |
| Cl12 | 1 | 0.163 0.677 0.534 | 7 | 7.470 | -0.470 | 30.44 | 1.94 |
| Cl13 | 1 | 0.123 0.626 0.043 | 7 | 7.453 | -0.453 | 29.17 | 1.91 |
| Cl14 | 1 | 0.527 0.770 0.217 | 7 | 7.426 | -0.426 | 30.50 | 1.94 |
| Cl15 | 1 | 0.266 0.183 0.012 | 7 | 7.519 | -0.519 | 26.20 | 1.84 |
| Cl16 | 1 | 0.900 0.073 0.838 | 7 | 7.580 | -0.580 | 25.63 | 1.83 |
| Cl17 | 1 | 0.723 0.806 0.966 | 7 | 7.495 | -0.495 | 28.75 | 1.90 |
| Cl18 | 1 | 0.095 0.927 0.147 | 7 | 7.458 | -0.458 | 30.55 | 1.94 |
| Cl19 | 1 | 0.699 0.796 0.469 | 7 | 7.463 | -0.463 | 30.88 | 1.95 |
| Cl20 | 1 | 0.989 0.620 0.791 | 7 | 7.508 | -0.508 | 26.43 | 1.85 |
| Cl21 | 1 | 0.516 0.498 0.110 | 7 | 7.499 | -0.499 | 29.29 | 1.91 |
| Cl22 | 1 | 0.999 0.638 0.282 | 7 | 7.463 | -0.463 | 30.42 | 1.94 |
| Cl23 | 1 | 0.398 0.231 0.259 | 7 | 7.473 | -0.473 | 30.35 | 1.94 |
| Cl24 | 1 | 0.012 0.366 0.188 | 7 | 7.597 | -0.597 | 27.26 | 1.87 |
| Cl25 | 1 | 0.458 0.532 0.846 | 7 | 7.539 | -0.539 | 26.68 | 1.85 |
| Cl26 | 1 | 0.951 0.347 0.684 | 7 | 7.468 | -0.468 | 30.04 | 1.93 |
| Cl27 | 1 | 0.606 0.513 0.611 | 7 | 7.458 | -0.458 | 31.03 | 1.95 |
| Cl28 | 1 | 0.385 0.501 0.350 | 7 | 7.576 | -0.576 | 27.88 | 1.88 |

For an error bar the charges were found again in r²SCAN with lighter settings: 500 eV, a 2×1×1 mesh, a grid of 80×144×160 points and no rVV10.

```
* Integrated atomic properties
# Integrable properties 1 to 4
# Id   cp   ncp   Name  Z   mult     Volume            Pop             Lap          electrons
  1    1    1      Cl   17  --   1.71939596E+02  1.72040362E+01 -5.26991957E-01  7.57797606E+00
  2    2    2      Cl   17  --   2.05990734E+02  1.72517446E+01 -1.60188316E+00  7.42610156E+00
  3    3    3      Cl   17  --   2.06065947E+02  1.75849272E+01  2.79748876E+00  7.46253179E+00
  4    4    4      Cl   17  --   1.94314190E+02  1.92486781E+01 -1.52348897E+00  7.53407052E+00
  5    5    5      Cl   17  --   2.07399405E+02  1.71020965E+01 -6.20076295E-02  7.45840533E+00
  6    6    6      Cl   17  --   1.77613542E+02  1.67541946E+01 -3.43325166E-01  7.57095628E+00
  7    7    7      Cl   17  --   2.03178375E+02  1.69039584E+01  1.73501131E+00  7.41742648E+00
  8    8    8      Cl   17  --   2.06686421E+02  2.14757839E+01 -5.03320356E-01  7.46982547E+00
  9    9    9      Cl   17  --   1.83161532E+02  1.69767080E+01 -2.76457034E+00  7.55917515E+00
  10   10   10     Cl   17  --   1.76550526E+02  1.67595332E+01 -2.57508942E-01  7.53138339E+00
  11   11   11     Cl   17  --   1.75984203E+02  1.71627504E+01 -4.00152338E-01  7.57453906E+00
  12   12   12     Cl   17  --   2.05579887E+02  1.67580295E+01  1.73578504E+00  7.47064605E+00
  13   13   13     Cl   17  --   1.96822041E+02  1.95467166E+01  6.02816232E-01  7.45311333E+00
  14   14   14     Cl   17  --   2.05995311E+02  1.76206915E+01  1.44105336E+00  7.42626020E+00
  15   15   15     Cl   17  --   1.77143344E+02  1.75494512E+01 -6.36647937E-03  7.52130886E+00
  16   16   16     Cl   17  --   1.73002151E+02  1.76543908E+01  6.38018192E-02  7.58043817E+00
  17   17   17     Cl   17  --   1.94059861E+02  1.70844808E+01  6.79663868E-01  7.49594746E+00
  18   18   18     Cl   17  --   2.06023347E+02  1.65915485E+01 -1.05882307E+00  7.45757576E+00
  19   19   19     Cl   17  --   2.08266624E+02  1.77989441E+01 -9.13253836E-02  7.46312811E+00
  20   20   20     Cl   17  --   1.78798659E+02  1.69781376E+01 -3.21993865E-01  7.51043344E+00
  21   21   21     Cl   17  --   1.97442718E+02  1.67169283E+01  3.71410711E-01  7.49829002E+00
  22   22   22     Cl   17  --   2.05293422E+02  2.08340609E+01 -1.29600985E+00  7.46306820E+00
  23   23   23     Cl   17  --   2.04797280E+02  1.69159902E+01 -9.86233951E-01  7.47388218E+00
  24   24   24     Cl   17  --   1.83907076E+02  1.91228589E+01  9.02547568E-01  7.59704209E+00
  25   25   25     Cl   17  --   1.80147638E+02  1.68154762E+01  8.35121003E-02  7.54183490E+00
  26   26   26     Cl   17  --   2.02610695E+02  1.71783666E+01 -2.42993293E-01  7.46824421E+00
  27   27   27     Cl   17  --   2.09252356E+02  1.70441536E+01 -1.24658962E+00  7.45799210E+00
  28   28   28     Cl   17  --   1.88245217E+02  1.80220978E+01  4.60800996E-01  7.57617698E+00
  29   29   29     Nb   41  --   7.44526596E+01  3.72338735E+01  1.24351593E-02  1.05853101E+01
  30   30   30     Nb   41  --   7.57202068E+01  3.90161904E+01 -4.77949550E-01  1.06024801E+01
  31   31   31     Nb   41  --   7.51467415E+01  3.67390754E+01  1.24795560E-01  1.05938756E+01
  32   32   32     Nb   41  --   7.44327343E+01  3.83651794E+01  2.72813732E-02  1.05845767E+01
  33   33   33     Nb   41  --   7.46032958E+01  4.19650450E+01 -4.41041683E-02  1.05797320E+01
  34   34   34     Ag   47  --   1.36877114E+02  4.53704147E+01  2.28506449E+00  1.83427475E+01
  35   35   35     Ag   47  --   1.31303090E+02  4.38626342E+01 -1.27583086E-01  1.83399161E+01
  36   36   36     Ag   47  --   1.31013372E+02  4.40300074E+01  5.59752836E-01  1.83335866E+01
------------------------------------------------------------------------------------------------
  Sum                            6.19982131E+03  8.21239154E+02 -3.69794195E-11  3.17999998E+02
```

critic2 took 5.6 s, reading the grids included, with 16 threads (AMD EPYC).

Then they were found with those settings in the hybrid HSE06.

```
       N       E                     dE             d eps       ncg     rms          rms(c)
DAV:   1    -0.178042076277E+03   -0.17804E+03   -0.67409E+00   992   0.138E+01    0.288E+01
DAV:   2    -0.178036916446E+03    0.51598E-02   -0.74241E-01  1128   0.362E+00    0.219E+01
DAV:   3    -0.178037762546E+03   -0.84610E-03   -0.13692E-01  1232   0.171E+00    0.146E+01
DAV:   4    -0.178044793866E+03   -0.70313E-02   -0.33128E-02  1088   0.938E-01    0.943E+00
DAV:   5    -0.178043322594E+03    0.14713E-02   -0.70222E-03   904   0.412E-01    0.658E+00
DAV:   6    -0.178044468470E+03   -0.11459E-02   -0.35840E-03   688   0.217E-01    0.467E+00
DAV:   7    -0.178045365895E+03   -0.89742E-03   -0.14383E-03   448   0.196E-01    0.333E+00
DAV:   8    -0.178045860528E+03   -0.49463E-03   -0.76030E-04   416   0.180E-01    0.242E+00
DAV:   9    -0.178046200018E+03   -0.33949E-03   -0.73787E-04   416   0.167E-01    0.178E+00
DAV:  10    -0.178046458946E+03   -0.25893E-03   -0.89011E-04   440   0.160E-01    0.112E+00
DAV:  11    -0.178046640168E+03   -0.18122E-03   -0.44897E-04   392   0.126E-01    0.800E-01
DAV:  12    -0.178046762264E+03   -0.12210E-03   -0.30890E-04   392   0.118E-01    0.586E-01
DAV:  13    -0.178046841193E+03   -0.78929E-04   -0.24485E-04   392   0.986E-02    0.424E-01
DAV:  14    -0.178046894137E+03   -0.52944E-04   -0.16854E-04   376   0.886E-02
   1 F= -.17804689E+03 E0= -.17804689E+03  d E =-.464746E-21
```

```
* Integrated atomic properties
# Integrable properties 1 to 4
# Id   cp   ncp   Name  Z   mult     Volume            Pop             Lap          electrons
  1    1    1      Cl   17  --   1.72037701E+02  1.72111962E+01 -6.43037634E-01  7.58457691E+00
  2    2    2      Cl   17  --   2.06081345E+02  1.72623402E+01 -1.58655179E+00  7.43709250E+00
  3    3    3      Cl   17  --   2.06115775E+02  1.75954198E+01  2.77185327E+00  7.47313652E+00
  4    4    4      Cl   17  --   1.94459405E+02  1.92582770E+01 -1.48105985E+00  7.54356138E+00
  5    5    5      Cl   17  --   2.07574378E+02  1.71114338E+01 -4.46693750E-02  7.46777214E+00
  6    6    6      Cl   17  --   1.77707324E+02  1.67610623E+01 -3.20254837E-01  7.57752069E+00
  7    7    7      Cl   17  --   2.03286009E+02  1.69144186E+01  1.72723720E+00  7.42813891E+00
  8    8    8      Cl   17  --   2.06820040E+02  2.14879627E+01 -4.37129805E-01  7.48213814E+00
  9    9    9      Cl   17  --   1.83287425E+02  1.69834973E+01 -2.41751209E+00  7.56583064E+00
  10   10   10     Cl   17  --   1.76617587E+02  1.67662579E+01 -2.91837315E-01  7.53791508E+00
  11   11   11     Cl   17  --   1.76073226E+02  1.71699558E+01 -4.89516565E-01  7.58128184E+00
  12   12   12     Cl   17  --   2.05763839E+02  1.67695227E+01  1.64842061E+00  7.48185409E+00
  13   13   13     Cl   17  --   1.96999684E+02  1.95567950E+01  5.71635035E-01  7.46334420E+00
  14   14   14     Cl   17  --   2.06077380E+02  1.76308905E+01  1.35727204E+00  7.43699695E+00
  15   15   15     Cl   17  --   1.77212365E+02  1.75573142E+01  1.25138688E-02  7.52876517E+00
  16   16   16     Cl   17  --   1.73205422E+02  1.76609839E+01  1.60222603E-01  7.58668359E+00
  17   17   17     Cl   17  --   1.94156766E+02  1.70925695E+01  7.13895090E-01  7.50409664E+00
  18   18   18     Cl   17  --   2.06015335E+02  1.66002722E+01 -1.00210690E+00  7.46667211E+00
  19   19   19     Cl   17  --   2.08461371E+02  1.78099641E+01 -1.64336648E-01  7.47404786E+00
  20   20   20     Cl   17  --   1.78811502E+02  1.69844848E+01 -3.20604539E-01  7.51659036E+00
  21   21   21     Cl   17  --   1.97652832E+02  1.67282517E+01  3.61549326E-01  7.50964036E+00
  22   22   22     Cl   17  --   2.05417587E+02  2.08454937E+01 -1.31115420E+00  7.47469913E+00
  23   23   23     Cl   17  --   2.04942509E+02  1.69279843E+01 -9.87436850E-01  7.48605333E+00
  24   24   24     Cl   17  --   1.83833072E+02  1.91289474E+01  9.47876197E-01  7.60329344E+00
  25   25   25     Cl   17  --   1.80197310E+02  1.68221823E+01  9.43685540E-02  7.54849373E+00
  26   26   26     Cl   17  --   2.02763596E+02  1.71860797E+01 -2.26190736E-01  7.47614805E+00
  27   27   27     Cl   17  --   2.09341119E+02  1.70521266E+01 -1.08719326E+00  7.46610123E+00
  28   28   28     Cl   17  --   1.88059972E+02  1.80290246E+01  4.72314902E-01  7.58329745E+00
  29   29   29     Nb   41  --   7.40716443E+01  3.71716378E+01  1.14136435E-02  1.05230132E+01
  30   30   30     Nb   41  --   7.54719270E+01  3.89644843E+01 -4.80363958E-01  1.05508301E+01
  31   31   31     Nb   41  --   7.48790430E+01  3.66852382E+01  1.36870467E-01  1.05406708E+01
  32   32   32     Nb   41  --   7.40711103E+01  3.83050629E+01 -6.79526948E-03  1.05242798E+01
  33   33   33     Nb   41  --   7.42790042E+01  4.19081066E+01 -1.24628527E-01  1.05225314E+01
  34   34   34     Ag   47  --   1.36367113E+02  4.53807367E+01  1.92883844E+00  1.83526864E+01
  35   35   35     Ag   47  --   1.30994451E+02  4.38765231E+01 -2.71803466E-02  1.83533474E+01
  36   36   36     Ag   47  --   1.30715143E+02  4.40438061E+01  5.33279255E-01  1.83468965E+01
------------------------------------------------------------------------------------------------
  Sum                            6.19982131E+03  8.21240304E+02 -7.04214465E-13  3.17999998E+02
```

The error bar is the root of the sum of the squares of the two changes in each element's mean. It covers the settings and the choice between these two functionals, and not the choice of how to divide space.

| Element | First run (e) | Lighter settings (e) | HSE06 (e) | ± |
| --- | --- | --- | --- | --- |
| Nb | +2.408 | +2.411 | +2.468 | 0.057 |
| Ag | +0.659 | +0.661 | +0.649 | 0.012 |
| Cl | -0.501 | -0.501 | -0.510 | 0.009 |

Hirshfeld's rule divides space otherwise. It shares the density at each point among the atoms in proportion to their free, neutral densities, and usually gives smaller charges. Here it was applied to the smooth valence density of the first run.

```
* Integrated atomic properties
# Integrable properties 1 to 4
# Id   cp   ncp   Name  Z   mult     Volume            Pop             Lap          electrons
  1    1    1      Cl   17  --   1.48597796E+02  1.70090205E+01 -6.87073822E-01  7.17831551E+00
  2    2    2      Cl   17  --   1.84769636E+02  1.67468040E+01 -5.88173558E-01  7.09174955E+00
  3    3    3      Cl   17  --   1.83957388E+02  1.71024946E+01 -5.98124141E-01  7.12909515E+00
  4    4    4      Cl   17  --   1.70985238E+02  1.77324383E+01 -6.73602802E-01  7.17344249E+00
  5    5    5      Cl   17  --   1.84782218E+02  1.65683165E+01 -5.95268843E-01  7.12214991E+00
  6    6    6      Cl   17  --   1.53980560E+02  1.76147078E+01 -6.98726268E-01  7.17545598E+00
  7    7    7      Cl   17  --   1.81858796E+02  1.70314717E+01 -5.77504573E-01  7.08733966E+00
  8    8    8      Cl   17  --   1.84971357E+02  1.78285109E+01 -5.97791285E-01  7.14263908E+00
  9    9    9      Cl   17  --   1.59554216E+02  1.75078036E+01 -6.41135451E-01  7.18068193E+00
  10   10   10     Cl   17  --   1.54016637E+02  1.68672305E+01 -6.54598048E-01  7.14833707E+00
  11   11   11     Cl   17  --   1.52738067E+02  1.77866116E+01 -6.82196867E-01  7.17928328E+00
  12   12   12     Cl   17  --   1.83683324E+02  1.70086106E+01 -5.99042955E-01  7.14077550E+00
  13   13   13     Cl   17  --   1.74743137E+02  1.66996529E+01 -6.24247432E-01  7.10350805E+00
  14   14   14     Cl   17  --   1.84724062E+02  1.66524479E+01 -5.88740904E-01  7.09104448E+00
  15   15   15     Cl   17  --   1.56064102E+02  1.66217306E+01 -6.06015518E-01  7.14921594E+00
  16   16   16     Cl   17  --   1.48441530E+02  1.67577102E+01 -7.22657085E-01  7.17368891E+00
  17   17   17     Cl   17  --   1.72086736E+02  1.67904882E+01 -6.51222842E-01  7.13840860E+00
  18   18   18     Cl   17  --   1.84050313E+02  1.69234499E+01 -5.95213582E-01  7.12504106E+00
  19   19   19     Cl   17  --   1.85686820E+02  1.78996340E+01 -6.12185940E-01  7.12689333E+00
  20   20   20     Cl   17  --   1.57137759E+02  1.70023426E+01 -6.26952664E-01  7.13651405E+00
  21   21   21     Cl   17  --   1.75741625E+02  1.69493073E+01 -6.37660282E-01  7.15127573E+00
  22   22   22     Cl   17  --   1.84540963E+02  1.67067735E+01 -5.83384248E-01  7.13573239E+00
  23   23   23     Cl   17  --   1.83747158E+02  1.67285478E+01 -5.85870449E-01  7.14667413E+00
  24   24   24     Cl   17  --   1.60028924E+02  1.68367926E+01 -8.76233211E-01  7.15982888E+00
  25   25   25     Cl   17  --   1.57934840E+02  1.79148887E+01 -6.27736118E-01  7.16667594E+00
  26   26   26     Cl   17  --   1.79423589E+02  1.76980859E+01 -6.25869424E-01  7.12728603E+00
  27   27   27     Cl   17  --   1.86425316E+02  1.77502267E+01 -6.04817632E-01  7.12476271E+00
  28   28   28     Cl   17  --   1.65337980E+02  1.78057366E+01 -8.55466017E-01  7.14720738E+00
  29   29   29     Nb   41  --   1.77585358E+02  3.91876447E+01  3.27883069E+00  1.23512704E+01
  30   30   30     Nb   41  --   1.86475095E+02  3.99105278E+01  3.20635048E+00  1.23446940E+01
  31   31   31     Nb   41  --   1.80410039E+02  4.06172676E+01  3.19974753E+00  1.23453328E+01
  32   32   32     Nb   41  --   1.75593905E+02  3.97694866E+01  3.24332082E+00  1.23517698E+01
  33   33   33     Nb   41  --   1.78244955E+02  3.87322809E+01  3.27899974E+00  1.23508175E+01
  34   34   34     Ag   47  --   1.71148232E+02  4.50463785E+01  5.75375790E-01  1.87619373E+01
  35   35   35     Ag   47  --   1.64871352E+02  4.61967105E+01  5.98795403E-01  1.87712594E+01
  36   36   36     Ag   47  --   1.65482291E+02  4.51897326E+01  6.36091504E-01  1.87698949E+01
------------------------------------------------------------------------------------------------
  Sum                            6.19982131E+03  8.15191865E+02  4.95332886E-10  3.17999999E+02
```

critic2 took 15.4 s, reading the grids included, with 16 threads (AMD EPYC).

| Element | Valence | Mean N | Hirshfeld charge (e) | Bader charge (e) |
| --- | --- | --- | --- | --- |
| Nb | 13 | 12.349 | +0.651 | +2.408 |
| Ag | 19 | 18.768 | +0.232 | +0.659 |
| Cl | 7 | 7.141 | -0.141 | -0.501 |

The nominal charges are oxidation states that were assumed with the composition, and not calculated, so they need not be this structure's. Against them the mean Bader charges are Nb +2.41 for +5 (48%), Ag +0.66 for +1 (66%) and Cl -0.50 for -1 (50%).

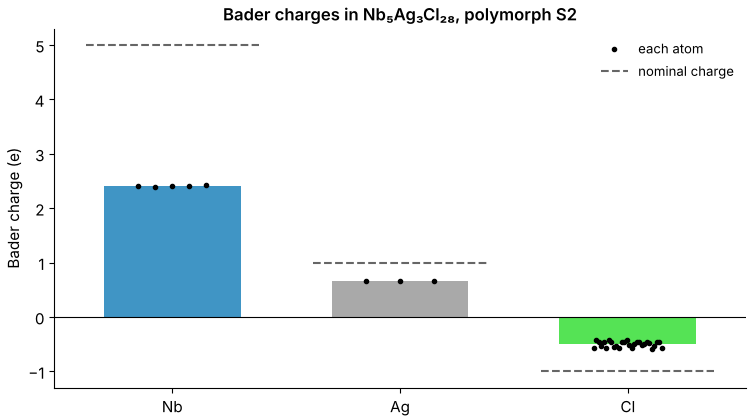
The Bader charge of each atom (dots) and each element's mean (bars), with the assumed nominal charges (dashed).

Neighbours are pairs with no third atom in the sphere that they span, and within 1.2 times either atom's nearest distance, with each distance scaled by the two covalent radii. A contact with under a fifth of the density of the densest one between the same elements is left out, as is one whose line dips twice. Along each pair's straight line the density of all electrons was interpolated, and its least value found. That lies close to the bond critical point of an unbent bond. It is low where closed shells touch, and higher where electrons are shared. Its place divides the distance into two radii.

| Pair | Distance (Å) | In the cell | Least density (e/Å³) | First radius (Å) | Second radius (Å) |
| --- | --- | --- | --- | --- | --- |
| Nb2–Cl7 | 2.256 | 1 | 0.776 | 1.11 | 1.15 |
| Nb2–Cl2 | 2.259 | 1 | 0.767 | 1.11 | 1.15 |
| Nb3–Cl14 | 2.261 | 1 | 0.764 | 1.11 | 1.15 |
| Nb3–Cl13 | 2.283 | 1 | 0.734 | 1.12 | 1.16 |
| Nb4–Cl5 | 2.287 | 1 | 0.725 | 1.12 | 1.17 |
| Nb4–Cl18 | 2.288 | 1 | 0.723 | 1.12 | 1.17 |
| Nb5–Cl3 | 2.288 | 1 | 0.723 | 1.12 | 1.17 |
| Nb5–Cl19 | 2.289 | 1 | 0.721 | 1.12 | 1.17 |
| Nb1–Cl27 | 2.292 | 1 | 0.717 | 1.12 | 1.17 |
| Nb1–Cl26 | 2.295 | 1 | 0.713 | 1.12 | 1.17 |
| Nb3–Cl22 | 2.306 | 1 | 0.695 | 1.13 | 1.18 |
| Nb5–Cl12 | 2.306 | 1 | 0.698 | 1.13 | 1.18 |
| Nb2–Cl8 | 2.312 | 1 | 0.688 | 1.13 | 1.18 |
| Nb2–Cl23 | 2.313 | 1 | 0.686 | 1.13 | 1.18 |
| Nb4–Cl17 | 2.329 | 1 | 0.666 | 1.12 | 1.21 |
| Nb3–Cl21 | 2.339 | 1 | 0.652 | 1.12 | 1.22 |
| Nb1–Cl20 | 2.364 | 1 | 0.614 | 1.13 | 1.23 |
| Nb5–Cl4 | 2.385 | 1 | 0.594 | 1.14 | 1.24 |
| Nb1–Cl10 | 2.387 | 1 | 0.585 | 1.15 | 1.24 |
| Nb4–Cl15 | 2.398 | 1 | 0.573 | 1.15 | 1.25 |
| Nb1–Cl25 | 2.430 | 1 | 0.536 | 1.17 | 1.26 |
| Nb1–Cl9 | 2.462 | 1 | 0.500 | 1.18 | 1.28 |
| Nb4–Cl16 | 2.471 | 1 | 0.491 | 1.19 | 1.28 |
| Nb4–Cl6 | 2.472 | 1 | 0.491 | 1.19 | 1.29 |
| Nb5–Cl11 | 2.495 | 1 | 0.468 | 1.20 | 1.30 |
| Nb5–Cl1 | 2.499 | 1 | 0.463 | 1.20 | 1.30 |
| Nb3–Cl28 | 2.526 | 1 | 0.436 | 1.21 | 1.31 |
| Nb3–Cl24 | 2.583 | 1 | 0.386 | 1.24 | 1.34 |
| Nb2–Cl24 | 2.591 | 1 | 0.378 | 1.24 | 1.35 |
| Nb2–Cl28 | 2.603 | 1 | 0.367 | 1.25 | 1.35 |
| Ag1–Cl9 | 2.503 | 1 | 0.386 | 1.23 | 1.28 |
| Ag1–Cl25 | 2.510 | 1 | 0.379 | 1.23 | 1.28 |
| Ag1–Cl15 | 2.514 | 1 | 0.375 | 1.23 | 1.28 |
| Ag2–Cl11 | 2.555 | 1 | 0.347 | 1.25 | 1.30 |
| Ag2–Cl1 | 2.561 | 1 | 0.342 | 1.25 | 1.31 |
| Ag2–Cl20 | 2.568 | 1 | 0.335 | 1.26 | 1.31 |
| Ag3–Cl10 | 2.575 | 1 | 0.331 | 1.26 | 1.31 |
| Ag3–Cl16 | 2.608 | 1 | 0.309 | 1.28 | 1.33 |
| Ag3–Cl6 | 2.624 | 1 | 0.299 | 1.29 | 1.34 |
| Ag3–Cl4 | 2.848 | 1 | 0.191 | 1.40 | 1.45 |
| Ag3–Cl1 | 2.872 | 1 | 0.183 | 1.41 | 1.46 |
| Ag2–Cl6 | 2.902 | 1 | 0.172 | 1.42 | 1.48 |
| Ag3–Cl11 | 2.916 | 1 | 0.168 | 1.43 | 1.49 |
| Ag2–Cl16 | 2.944 | 1 | 0.158 | 1.44 | 1.50 |
| Ag2–Cl17 | 2.984 | 1 | 0.144 | 1.46 | 1.52 |
| Nb4–Ag2 | 3.712 | 1 | 0.075 | 1.97 | 1.74 |
| Nb5–Ag3 | 3.715 | 1 | 0.080 | 1.97 | 1.75 |

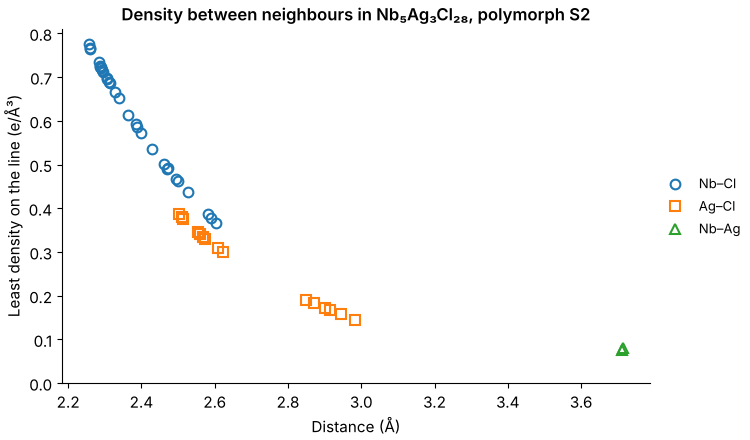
The least electron density on the straight line between each pair of neighbours, against their distance.

This is the density in e/Å³ along the densest contact of each pair of elements, against the share of the way from the first atom to the second.

| Share | Nb–Cl, 2.26 Å | Ag–Cl, 2.50 Å | Nb–Ag, 3.71 Å |
| --- | --- | --- | --- |
| 0.15 | 22.6 | 18.5 | 4.83 |
| 0.20 | 7.71 | 11.2 | 1.95 |
| 0.25 | 4.81 | 5.45 | 0.678 |
| 0.30 | 2.94 | 2.45 | 0.27 |
| 0.35 | 1.74 | 1.16 | 0.152 |
| 0.40 | 1.09 | 0.619 | 0.111 |
| 0.45 | 0.824 | 0.42 | 0.0914 |
| 0.50 | 0.78 | 0.389 | 0.0815 |
| 0.55 | 0.877 | 0.463 | 0.081 |
| 0.60 | 1.08 | 0.633 | 0.0983 |
| 0.65 | 1.38 | 0.911 | 0.157 |
| 0.70 | 1.73 | 1.3 | 0.327 |
| 0.75 | 2.08 | 1.75 | 0.86 |
| 0.80 | 2.82 | 2.25 | 2.62 |
| 0.85 | 8.63 | 5.26 | 8.23 |

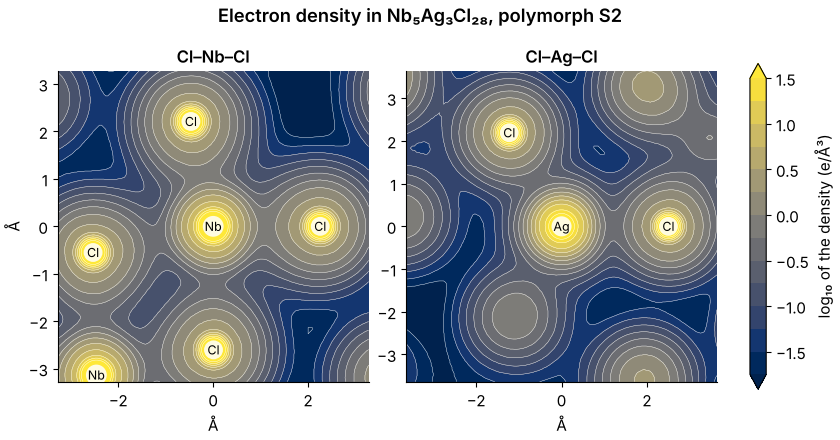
The density of all electrons in planes through Cl–Nb–Cl and Cl–Ag–Cl, with contours a quarter of a decade apart. Atoms within 0.35 Å of a plane are labelled.

The electron localisation function, ELF, is near 1 where electrons pair, 0.5 in a uniform gas, and near 0 between closed shells. It was found from the smooth valence orbitals on a grid of 40×70×84 points, so it is only qualitative near a nucleus, and means nothing inside the cores. These are its values along the same lines.

| Share | Nb–Cl | Ag–Cl | Nb–Ag |
| --- | --- | --- | --- |
| 0.25 | 0.83 | 0.59 | 0.32 |
| 0.30 | 0.77 | 0.49 | 0.09 |
| 0.35 | 0.59 | 0.32 | 0.05 |
| 0.40 | 0.38 | 0.17 | 0.06 |
| 0.45 | 0.31 | 0.12 | 0.06 |
| 0.50 | 0.42 | 0.19 | 0.06 |
| 0.55 | 0.62 | 0.45 | 0.05 |
| 0.60 | 0.77 | 0.71 | 0.06 |
| 0.65 | 0.83 | 0.84 | 0.09 |
| 0.70 | 0.82 | 0.87 | 0.18 |
| 0.75 | 0.77 | 0.85 | 0.34 |

| Pair | Mean ELF where the density is least |
| --- | --- |
| Nb–Cl | 0.33 |
| Ag–Cl | 0.12 |
| Nb–Ag | 0.05 |

Its maxima above 0.6 that lie over 0.45 Å from every nucleus mark bonding pairs, lone pairs, or the closed outer shell of an anion or a cation. One this close to a heavy atom can lie inside its core. In a void with almost no density the function is unreliable. Those over 0.5 Å beyond the nearest atom's covalent radius aren't listed. This is the highest beside each site.

| Nearest site | ELF | Fractional position | Distance (Å) | Next nearest | Its distance (Å) |
| --- | --- | --- | --- | --- | --- |
| Cl24 | 0.91 | 0.900 0.371 0.202 | 0.75 | Nb2 | 2.82 |
| Cl28 | 0.91 | 0.500 0.500 0.345 | 0.74 | Nb3 | 2.85 |
| Cl1 | 0.91 | 0.425 0.743 0.726 | 0.77 | Cl20 | 2.86 |
| Cl9 | 0.91 | 0.725 0.386 0.964 | 0.78 | Cl21 | 2.84 |
| Cl16 | 0.91 | 0.000 0.114 0.810 | 0.78 | Cl10 | 2.77 |
| Cl15 | 0.90 | 0.375 0.186 0.036 | 0.75 | Cl5 | 2.82 |
| Cl11 | 0.90 | 0.125 0.014 0.607 | 0.78 | Cl7 | 2.87 |
| Cl25 | 0.90 | 0.525 0.586 0.881 | 0.79 | Cl17 | 2.71 |
| Cl20 | 0.90 | 0.075 0.629 0.833 | 0.78 | Cl13 | 2.85 |
| Cl10 | 0.90 | 0.325 0.243 0.702 | 0.79 | Cl7 | 2.78 |
| Cl6 | 0.90 | 0.275 0.857 0.929 | 0.75 | Nb4 | 2.91 |
| Cl13 | 0.90 | 0.000 0.629 0.036 | 0.79 | Nb3 | 2.81 |
| Cl7 | 0.90 | 0.375 0.214 0.500 | 0.79 | Nb2 | 2.76 |
| Cl2 | 0.90 | 0.750 0.086 0.333 | 0.77 | Nb2 | 2.74 |
| Cl14 | 0.90 | 0.650 0.786 0.202 | 0.77 | Nb3 | 2.79 |
| Cl21 | 0.90 | 0.550 0.443 0.131 | 0.76 | Nb3 | 2.82 |
| Cl8 | 0.90 | 0.850 0.429 0.405 | 0.78 | Cl22 | 2.82 |
| Cl23 | 0.90 | 0.450 0.271 0.214 | 0.76 | Nb2 | 2.79 |
| Cl22 | 0.90 | 0.925 0.600 0.321 | 0.76 | Nb3 | 2.84 |
| Cl4 | 0.90 | 0.800 0.071 0.571 | 0.77 | Nb5 | 2.86 |
| Cl12 | 0.90 | 0.125 0.643 0.583 | 0.77 | Nb5 | 2.77 |
| Cl17 | 0.90 | 0.600 0.800 0.964 | 0.76 | Nb4 | 2.80 |
| Cl18 | 0.90 | 0.225 0.943 0.155 | 0.80 | Nb4 | 2.74 |
| Cl19 | 0.90 | 0.825 0.829 0.464 | 0.79 | Nb5 | 2.86 |
| Cl27 | 0.90 | 0.525 0.557 0.607 | 0.80 | Nb1 | 2.82 |
| Cl3 | 0.90 | 0.225 0.971 0.393 | 0.76 | Nb5 | 2.74 |
| Cl5 | 0.90 | 0.675 0.129 0.048 | 0.79 | Nb4 | 2.81 |
| Cl26 | 0.90 | 0.975 0.286 0.702 | 0.78 | Nb1 | 2.82 |
| Nb2 | 0.88 | 0.175 0.329 0.357 | 0.58 | Cl28 | 2.03 |
| Nb3 | 0.88 | 0.200 0.543 0.190 | 0.58 | Cl24 | 2.01 |
| Nb5 | 0.87 | 0.450 0.843 0.571 | 0.58 | Cl1 | 1.94 |
| Nb4 | 0.87 | 0.950 0.014 0.964 | 0.59 | Cl16 | 1.88 |
| Nb1 | 0.86 | 0.725 0.429 0.798 | 0.58 | Cl9 | 1.90 |
| Ag2 | 0.63 | 0.950 0.843 0.726 | 0.53 | Cl11 | 2.05 |
| Ag3 | 0.62 | 0.450 0.014 0.798 | 0.53 | Cl6 | 2.10 |
| Ag1 | 0.62 | 0.225 0.400 0.917 | 0.51 | Cl25 | 2.02 |

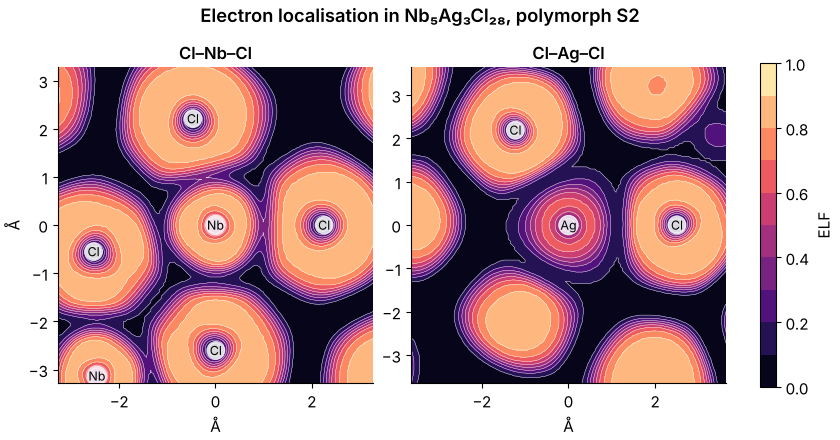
The electron localisation function of the valence electrons in planes through Cl–Nb–Cl and Cl–Ag–Cl. Atoms within 0.35 Å of a plane are labelled, and values inside their cores mean nothing. Any specks or ragged edges where the density is low are numerical noise.

VASP averages an electron's electrostatic energy in the smooth density over a small sphere round each nucleus. Between atoms of one element, a lower energy tends to bind the core electrons more tightly. It isn't a core level, which also feels exchange and correlation, and the true shape of the atom's own shells inside its sphere. So calculated core levels can split by more or less. These are VASP's values in eV, with the atoms in order of atomic number.

```
 average (electrostatic) potential at core
       1-150.9544       2-151.6364       3-151.2509       4-150.8629       5-151.3848
       6-151.0646       7-151.5945       8-151.0568       9-151.0015      10-151.2794
      11-150.9227      12-151.0319      13-151.5965      14-151.7003      15-151.2582
      16-151.1118      17-151.2742      18-151.3598      19-151.2539      20-151.3449
      21-151.1012      22-151.1741      23-151.0557      24-151.3445      25-151.0625
      26-151.2469      27-151.2474      28-151.3978      29-114.8180      30-114.8427
      31-114.9447      32-114.8825      33-114.7243      34 -95.6394      35 -95.4989
      36 -95.4497
```

| Site | Energy at the core (eV) | Below the element's mean (eV) | Madelung potential of the Bader charges (V) | Of the nominal charges (V) |
| --- | --- | --- | --- | --- |
| Nb1 | -114.818 | -0.02 | -17.50 | -35.89 |
| Nb2 | -114.843 | 0.00 | -16.85 | -34.99 |
| Nb3 | -114.945 | +0.10 | -16.71 | -34.35 |
| Nb4 | -114.882 | +0.04 | -17.20 | -35.35 |
| Nb5 | -114.724 | -0.12 | -17.56 | -36.21 |
| Ag1 | -95.639 | +0.11 | -5.64 | -8.90 |
| Ag2 | -95.499 | -0.03 | -5.64 | -9.00 |
| Ag3 | -95.450 | -0.08 | -5.71 | -8.95 |
| Cl1 | -150.954 | -0.28 | +6.17 | +11.12 |
| Cl2 | -151.636 | +0.40 | +4.93 | +10.63 |
| Cl3 | -151.251 | +0.02 | +4.85 | +9.80 |
| Cl4 | -150.863 | -0.37 | +5.55 | +10.53 |
| Cl5 | -151.385 | +0.15 | +5.06 | +10.90 |
| Cl6 | -151.065 | -0.17 | +6.20 | +11.36 |
| Cl7 | -151.595 | +0.36 | +4.70 | +10.55 |
| Cl8 | -151.057 | -0.18 | +4.95 | +10.68 |
| Cl9 | -151.001 | -0.23 | +5.84 | +11.11 |
| Cl10 | -151.279 | +0.04 | +5.83 | +11.20 |
| Cl11 | -150.923 | -0.31 | +6.05 | +10.80 |
| Cl12 | -151.032 | -0.20 | +4.90 | +10.32 |
| Cl13 | -151.596 | +0.36 | +5.37 | +11.64 |
| Cl14 | -151.700 | +0.47 | +5.04 | +10.84 |
| Cl15 | -151.258 | +0.02 | +5.81 | +11.58 |
| Cl16 | -151.112 | -0.12 | +6.63 | +12.10 |
| Cl17 | -151.274 | +0.04 | +5.60 | +11.37 |
| Cl18 | -151.360 | +0.13 | +4.94 | +10.20 |
| Cl19 | -151.254 | +0.02 | +4.85 | +10.06 |
| Cl20 | -151.345 | +0.11 | +5.63 | +11.18 |
| Cl21 | -151.101 | -0.13 | +5.53 | +11.70 |
| Cl22 | -151.174 | -0.06 | +5.02 | +10.81 |
| Cl23 | -151.056 | -0.18 | +5.05 | +10.87 |
| Cl24 | -151.345 | +0.11 | +7.77 | +15.24 |
| Cl25 | -151.062 | -0.17 | +5.56 | +10.70 |
| Cl26 | -151.247 | +0.01 | +5.03 | +10.63 |
| Cl27 | -151.247 | +0.01 | +4.75 | +10.19 |
| Cl28 | -151.398 | +0.16 | +7.40 | +14.59 |

The Madelung potentials are Ewald sums over point charges at the other nuclei. A higher one binds electrons more tightly, but it leaves out the atom's own charge and the shapes of its neighbours, so it need not follow small shifts. Their energy, E = ½ Σ qV, is -4.12 eV per atom with the Bader charges and -16.99 with the nominal ones.
